# The search for the structures of K4TaNbVSbO12

The nominal charges in K4TaNbVSbO12 are K +1, Ta +5, Nb +5, V +5, Sb +5 and O -2. A search relaxed 36971 starts, in cells of up to 60 atoms, and found 2946 distinct states, numbered from the lowest. These energies come from a learned interatomic potential, not from DFT, and are for static structures at zero pressure. They are in meV per atom above the lowest state. A structure is given by its space group, its conventional cell in Å and degrees, and one atom of each site, with its Wyckoff position and fractional coordinates. Wave vectors and meshes refer to the primitive cell that was calculated, which isn't always the one printed. An atom's neighbours are those within 1.2 times the distance of its nearest, with each distance scaled by the two atoms' covalent radii, and any within the sum of those radii.

## The course of the search

Of the states, 167 lie within 5 meV/atom of the lowest, 466 within 10, 1508 within 25, 1865 within 50 and 2310 within 100. After the first search, 3 more lineages each began from starts of their own, and then all were merged. Before the merger the first search ended at 0.0 meV/atom, and the others at +0.4, +4.2 and +4.2. No start reached the lowest state directly: it came from changing or reordering another. Within 50 meV/atom of it, starts reached 1846 states, 1137 of them only once and 232 twice. By the Chao1 estimate about 2772 more in that range were missed.

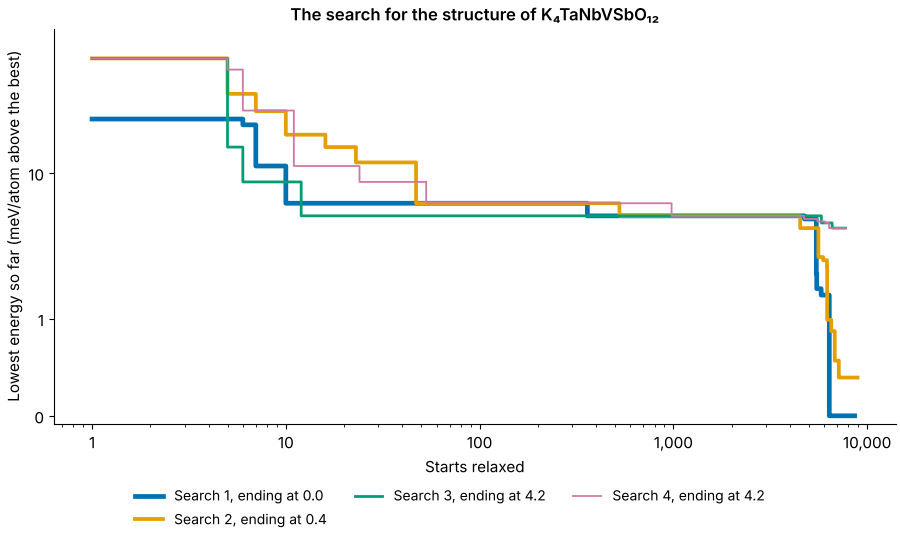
The lowest energy against the number of starts in 4 independent searches, which ended at 0.0, 0.4, 4.2 and 4.2 meV/atom above the lowest state. They were then merged, and 3,960 more starts, not shown, found nothing lower. The energy axis is linear up to 1 meV/atom and logarithmic above.

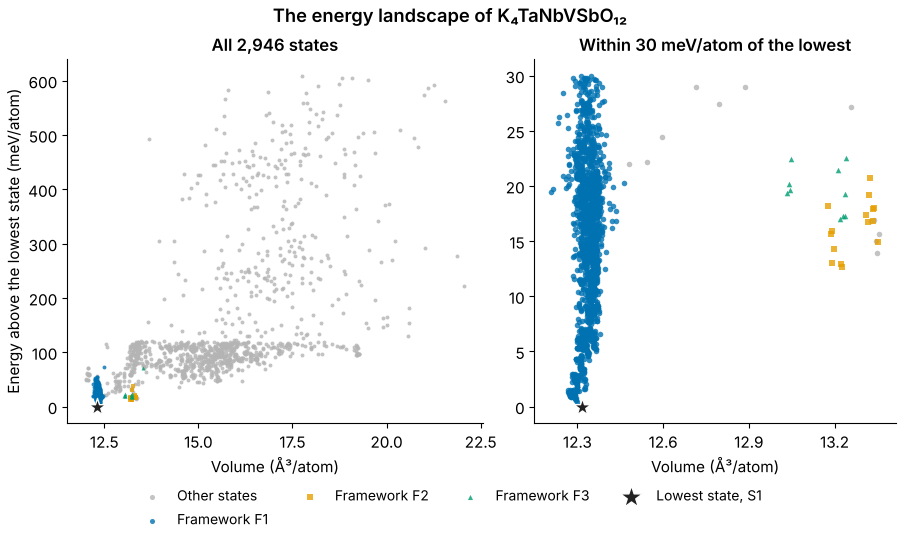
The energy and volume of the 2,946 states that the search relaxed fully, of which 1,630 lie within 30 meV/atom of the lowest. The lowest, S1, has space group Pm and 12.32 Å³/atom. Only the lower starts were followed to the end, so high states are under-counted. A framework's colour marks any state that loosely matches its geometry, in a cell of any size.

## The low-lying structures

S1, with 40 atoms in the cell that was calculated:
Pm; a 5.653, b 5.616, c 15.520, α 90.0, β 90.0, γ 90.0
K 1a 0.998 0.000 0.127
K 1a 0.003 0.000 0.874
K 1a 0.990 0.000 0.623
K 1a 0.985 0.000 0.380
K 1b 0.498 0.500 0.128
K 1b 0.503 0.500 0.874
K 1b 0.491 0.500 0.622
K 1b 0.485 0.500 0.380
Ta 1b 0.002 0.500 0.747
Ta 1a 0.503 0.000 0.001
Nb 1b 0.978 0.500 0.256
Nb 1a 0.479 0.000 0.256
V 1b 0.944 0.500 0.501
V 1a 0.442 0.000 0.502
Sb 1b 0.003 0.500 0.001
Sb 1a 0.502 0.000 0.746
O 2c 0.753 0.750 0.001
O 2c 0.753 0.749 0.747
O 2c 0.762 0.733 0.501
O 2c 0.759 0.749 0.256
O 1b 0.007 0.500 0.128
O 1b 0.004 0.500 0.874
O 1b 0.010 0.500 0.620
O 1b 0.014 0.500 0.382
O 2c 0.254 0.750 0.001
O 2c 0.253 0.751 0.746
O 2c 0.260 0.766 0.501
O 2c 0.259 0.751 0.255
O 1a 0.506 0.000 0.128
O 1a 0.504 0.000 0.873
O 1a 0.516 0.000 0.619
O 1a 0.513 0.000 0.384
K has 12 O at 2.67–2.99 Å; Ta has 6 O at 1.97–2.00 Å; Nb has 6 O at 1.87–2.12 Å; V has 4 O at 1.66–1.89 Å; Sb has 6 O at 1.96–2.00 Å.
Volume 12.32 Å³/atom. Energy 0.0 meV/atom.
By those neighbours, the K polyhedra share corners and faces with one another and form a three-dimensional network; no two Ta share an anion; the Nb polyhedra share corners with one another and form sheets; no two V share an anion; no two Sb share an anion. All the bonds between cations and anions together form a three-dimensional network.

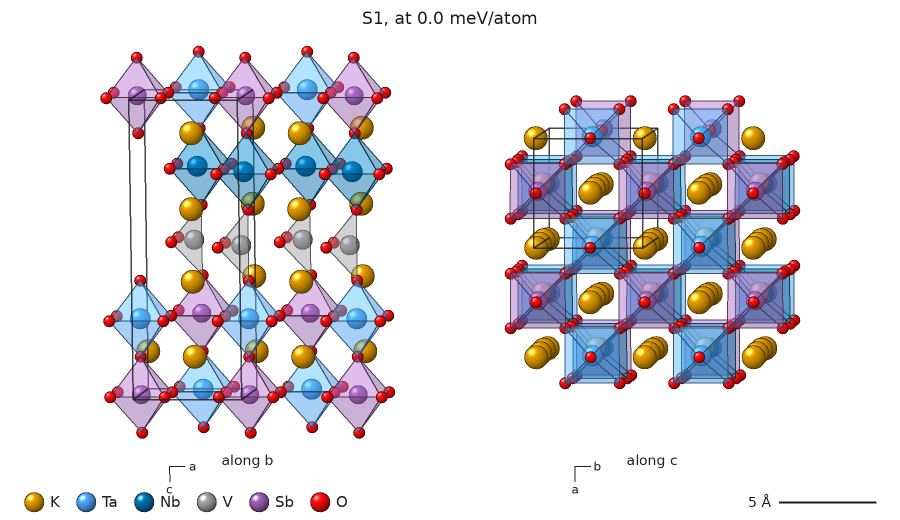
S1, at 0.0 meV/atom, seen along b (left) and along c (right), with its conventional cell outlined. Polyhedra are drawn round Ta, Nb, V and Sb, and the bonds of K are left out.

S2, with 60 atoms in the cell that was calculated:
P1; a 5.630, b 8.855, c 15.609, α 90.0, β 89.9, γ 71.5
K 0.004 0.999 0.005
K 0.993 0.999 0.257
K 0.995 0.997 0.500
K 0.673 0.666 0.751
K 0.337 0.333 0.005
K 0.324 0.333 0.256
K 0.329 0.333 0.499
K 0.005 0.999 0.751
K 0.672 0.666 0.005
K 0.661 0.665 0.258
K 0.660 0.667 0.500
K 0.338 0.332 0.750
Ta 0.171 0.667 0.879
Ta 0.502 0.998 0.133
Ta 0.503 0.998 0.624
Nb 0.834 0.333 0.127
Nb 0.836 0.333 0.618
Nb 0.839 0.332 0.872
V 0.779 0.332 0.373
V 0.114 0.665 0.379
V 0.449 0.001 0.378
Sb 0.169 0.666 0.134
Sb 0.171 0.665 0.625
Sb 0.505 0.999 0.879
O 0.840 0.333 0.008
O 0.503 0.499 0.134
O 0.005 0.500 0.134
O 0.848 0.331 0.263
O 0.518 0.488 0.379
O 0.007 0.510 0.380
O 0.848 0.332 0.498
O 0.505 0.499 0.625
O 0.006 0.500 0.625
O 0.840 0.333 0.753
O 0.507 0.499 0.880
O 0.006 0.499 0.880
O 0.173 0.665 0.006
O 0.840 0.832 0.133
O 0.337 0.832 0.133
O 0.183 0.666 0.261
O 0.854 0.822 0.379
O 0.346 0.845 0.379
O 0.184 0.666 0.497
O 0.841 0.832 0.625
O 0.338 0.832 0.626
O 0.174 0.665 0.752
O 0.838 0.833 0.879
O 0.340 0.833 0.879
O 0.506 0.000 0.006
O 0.173 0.165 0.134
O 0.672 0.167 0.134
O 0.512 0.000 0.260
O 0.187 0.156 0.380
O 0.676 0.174 0.379
O 0.513 0.000 0.499
O 0.174 0.165 0.625
O 0.674 0.167 0.625
O 0.507 0.000 0.752
O 0.173 0.166 0.880
O 0.672 0.166 0.880
K has 12 O at 2.68–2.95 Å; Ta has 6 O at 1.95–2.02 Å; Nb has 6 O at 1.86–2.13 Å; V has 4 O at 1.66–1.99 Å; Sb has 6 O at 1.97–2.00 Å.
Volume 12.30 Å³/atom. Energy +0.4 meV/atom.
By those neighbours, the K polyhedra share corners and faces with one another and form a three-dimensional network; no two Ta share an anion; the Nb polyhedra share corners with one another and form isolated groups; no two V share an anion; no two Sb share an anion. All the bonds between cations and anions together form a three-dimensional network.

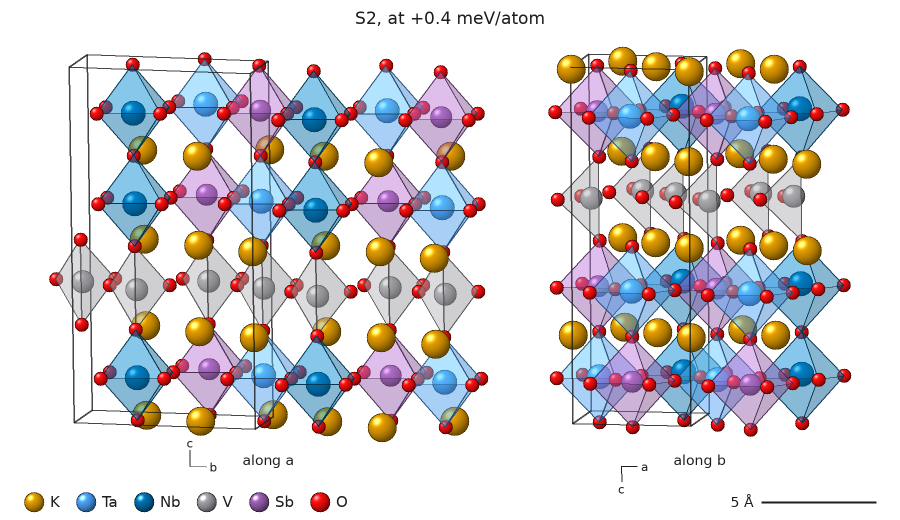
S2, at +0.4 meV/atom, seen along a (left) and along b (right), with its conventional cell outlined. Polyhedra are drawn round Ta, Nb, V and Sb, and the bonds of K are left out.

S3, with 60 atoms in the cell that was calculated:
Cm; a 16.886, b 5.597, c 15.609, α 90.0, β 90.1, γ 90.0
K 2a 0.498 0.500 0.003
K 2a 0.002 0.000 0.255
K 2a 0.000 0.000 0.498
K 2a 0.331 0.000 0.749
K 2a 0.165 0.500 0.002
K 2a 0.168 0.500 0.254
K 2a 0.168 0.500 0.496
K 2a 0.498 0.500 0.749
K 2a 0.331 0.000 0.003
K 2a 0.336 0.000 0.255
K 2a 0.335 0.000 0.497
K 2a 0.164 0.500 0.748
Ta 2a 0.332 0.500 0.876
Ta 2a 0.498 0.000 0.130
Ta 2a 0.497 0.000 0.622
Nb 2a 0.166 0.000 0.125
Nb 2a 0.165 0.000 0.615
Nb 2a 0.164 0.000 0.870
V 2a 0.184 0.000 0.371
V 2a 0.350 0.500 0.376
V 2a 0.017 0.500 0.376
Sb 2a 0.332 0.500 0.131
Sb 2a 0.331 0.500 0.622
Sb 2a 0.498 0.000 0.876
O 2a 0.164 0.000 0.006
O 4b 0.248 0.250 0.131
O 2a 0.161 0.000 0.260
O 4b 0.245 0.235 0.376
O 2a 0.161 0.000 0.496
O 4b 0.248 0.250 0.623
O 2a 0.164 0.000 0.750
O 4b 0.247 0.249 0.877
O 2a 0.330 0.500 0.004
O 4b 0.414 0.748 0.131
O 2a 0.328 0.500 0.258
O 4b 0.411 0.734 0.377
O 2a 0.327 0.500 0.495
O 4b 0.414 0.748 0.623
O 2a 0.330 0.500 0.750
O 4b 0.414 0.751 0.877
O 2a 0.498 0.000 0.003
O 4b 0.081 0.749 0.131
O 2a 0.495 0.000 0.258
O 4b 0.077 0.734 0.377
O 2a 0.495 0.000 0.496
O 4b 0.081 0.750 0.623
O 2a 0.498 0.000 0.750
O 4b 0.081 0.750 0.877
K has 12 O at 2.68–2.95 Å; Ta has 6 O at 1.96–2.00 Å; Nb has 6 O at 1.86–2.13 Å; V has 4 O at 1.67–1.99 Å; Sb has 6 O at 1.97–1.99 Å.
Volume 12.29 Å³/atom. Energy +0.6 meV/atom.
By those neighbours, the K polyhedra share corners and faces with one another and form a three-dimensional network; no two Ta share an anion; the Nb polyhedra share corners with one another and form isolated groups; no two V share an anion; no two Sb share an anion. All the bonds between cations and anions together form a three-dimensional network.

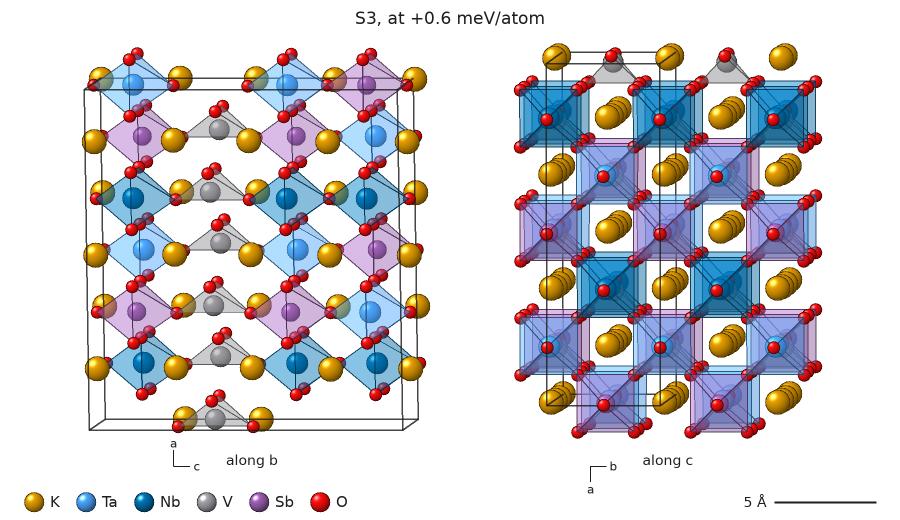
S3, at +0.6 meV/atom, seen along b (left) and along c (right), with its conventional cell outlined. Polyhedra are drawn round Ta, Nb, V and Sb, and the bonds of K are left out.

S4, with 60 atoms in the cell that was calculated:
P1; a 5.633, b 8.860, c 15.588, α 90.0, β 89.9, γ 71.5
K 0.669 0.669 0.000
K 0.660 0.668 0.750
K 0.992 0.002 0.508
K 0.338 0.335 0.255
K 0.339 0.334 0.001
K 0.327 0.334 0.750
K 0.657 0.668 0.507
K 0.004 0.002 0.256
K 0.003 0.002 0.001
K 0.991 0.003 0.750
K 0.326 0.336 0.508
K 0.670 0.668 0.255
Ta 0.171 0.669 0.124
Ta 0.838 0.334 0.129
Ta 0.500 0.003 0.383
Nb 0.167 0.668 0.378
Nb 0.495 0.003 0.874
Nb 0.164 0.667 0.869
V 0.779 0.335 0.629
V 0.450 0.000 0.628
V 0.110 0.670 0.624
Sb 0.834 0.335 0.875
Sb 0.835 0.335 0.384
Sb 0.505 0.001 0.129
O 0.839 0.336 0.002
O 0.673 0.169 0.875
O 0.169 0.170 0.876
O 0.851 0.335 0.747
O 0.676 0.178 0.629
O 0.191 0.156 0.629
O 0.179 0.670 0.513
O 0.003 0.502 0.384
O 0.505 0.501 0.385
O 0.172 0.668 0.258
O 0.006 0.502 0.130
O 0.505 0.502 0.130
O 0.507 0.001 0.002
O 0.342 0.837 0.875
O 0.845 0.833 0.875
O 0.513 0.001 0.749
O 0.343 0.845 0.630
O 0.849 0.827 0.630
O 0.850 0.334 0.511
O 0.672 0.169 0.384
O 0.169 0.169 0.383
O 0.838 0.336 0.257
O 0.671 0.168 0.130
O 0.173 0.168 0.130
O 0.174 0.668 0.002
O 0.004 0.500 0.875
O 0.506 0.502 0.875
O 0.180 0.669 0.748
O 0.006 0.513 0.629
O 0.517 0.491 0.630
O 0.512 0.001 0.510
O 0.338 0.836 0.384
O 0.840 0.834 0.384
O 0.506 0.001 0.256
O 0.339 0.835 0.130
O 0.838 0.835 0.130
K has 12 O at 2.68–2.95 Å; Ta has 6 O at 1.89–2.09 Å; Nb has 6 O at 1.88–2.10 Å; V has 4 O at 1.66–1.97 Å; Sb has 6 O at 1.96–1.99 Å.
Volume 12.29 Å³/atom. Energy +0.6 meV/atom.
By those neighbours, the K polyhedra share corners and faces with one another and form a three-dimensional network; the Ta polyhedra share corners with one another and form isolated groups and chains; the Nb polyhedra share corners with one another and form isolated groups and chains; no two V share an anion; no two Sb share an anion. All the bonds between cations and anions together form a three-dimensional network.

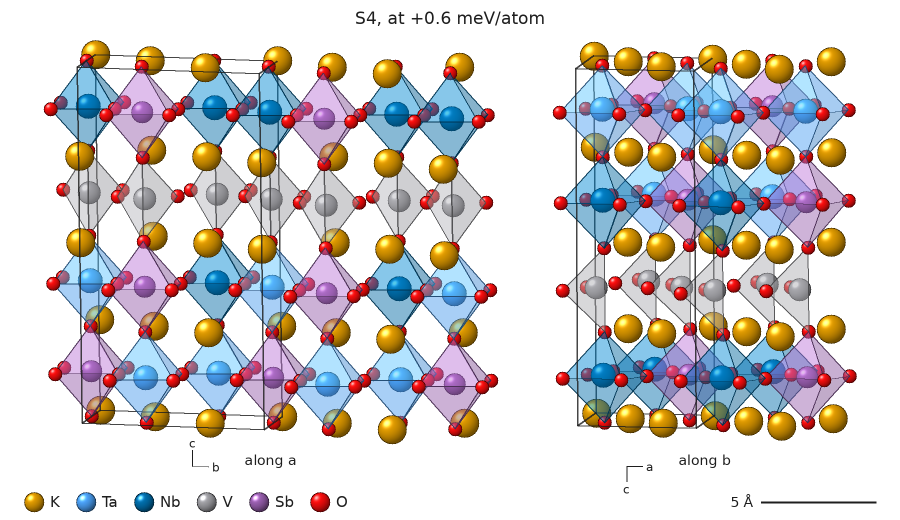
S4, at +0.6 meV/atom, seen along a (left) and along b (right), with its conventional cell outlined. Polyhedra are drawn round Ta, Nb, V and Sb, and the bonds of K are left out.

S5, with 60 atoms in the cell that was calculated:
Cm; a 16.893, b 5.599, c 15.593, α 90.0, β 90.0, γ 90.0
K 2a 0.334 0.500 0.995
K 2a 0.004 0.500 0.745
K 2a 0.005 0.500 0.502
K 2a 0.168 0.000 0.251
K 2a 0.001 0.500 0.997
K 2a 0.171 0.000 0.745
K 2a 0.172 0.000 0.503
K 2a 0.335 0.500 0.250
K 2a 0.168 0.000 0.996
K 2a 0.338 0.500 0.745
K 2a 0.338 0.500 0.501
K 2a 0.001 0.500 0.251
Ta 2a 0.167 0.500 0.124
Ta 2a 0.002 0.000 0.870
Ta 2a 0.334 0.000 0.118
Nb 2a 0.003 0.000 0.379
Nb 2a 0.334 0.000 0.864
Nb 2a 0.336 0.000 0.372
V 2a 0.187 0.500 0.624
V 2a 0.355 0.000 0.619
V 2a 0.019 0.000 0.625
Sb 2a 0.168 0.500 0.869
Sb 2a 0.001 0.000 0.124
Sb 2a 0.169 0.500 0.379
O 2a 0.000 0.000 0.997
O 4b 0.250 0.252 0.870
O 2a 0.163 0.500 0.742
O 4b 0.248 0.266 0.625
O 2a 0.164 0.500 0.507
O 4b 0.085 0.749 0.378
O 2a 0.000 0.000 0.251
O 4b 0.084 0.751 0.124
O 2a 0.168 0.500 0.997
O 4b 0.417 0.751 0.870
O 2a 0.332 0.000 0.743
O 4b 0.415 0.763 0.624
O 2a 0.331 0.000 0.508
O 4b 0.251 0.251 0.379
O 2a 0.168 0.500 0.251
O 4b 0.251 0.250 0.124
O 2a 0.334 0.000 0.997
O 4b 0.084 0.749 0.870
O 2a 0.499 0.500 0.744
O 4b 0.080 0.767 0.624
O 2a 0.499 0.500 0.503
O 4b 0.417 0.752 0.378
O 2a 0.334 0.000 0.252
O 4b 0.418 0.749 0.124
K has 12 O at 2.68–2.97 Å; Ta has 6 O at 1.89–2.08 Å; Nb has 6 O at 1.88–2.12 Å; V has 4 O at 1.66–1.98 Å; Sb has 6 O at 1.96–2.00 Å.
Volume 12.29 Å³/atom. Energy +0.7 meV/atom.
By those neighbours, the K polyhedra share corners and faces with one another and form a three-dimensional network; the Ta polyhedra share corners with one another and form isolated groups and chains; the Nb polyhedra share corners with one another and form isolated groups and chains; no two V share an anion; no two Sb share an anion. All the bonds between cations and anions together form a three-dimensional network.

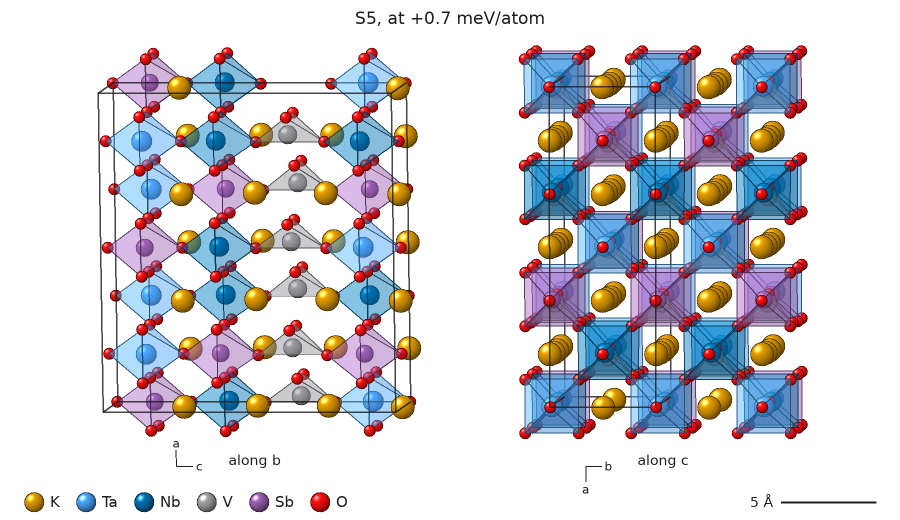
S5, at +0.7 meV/atom, seen along b (left) and along c (right), with its conventional cell outlined. Polyhedra are drawn round Ta, Nb, V and Sb, and the bonds of K are left out.

S6, with 60 atoms in the cell that was calculated:
P1; a 5.633, b 8.860, c 15.589, α 90.0, β 90.0, γ 71.5
K 0.995 0.001 0.995
K 0.007 0.000 0.743
K 0.006 0.999 0.501
K 0.659 0.668 0.249
K 0.330 0.333 0.996
K 0.342 0.334 0.744
K 0.336 0.335 0.501
K 0.994 0.000 0.249
K 0.660 0.667 0.995
K 0.672 0.666 0.743
K 0.671 0.668 0.501
K 0.327 0.334 0.249
Ta 0.828 0.334 0.382
Ta 0.160 0.669 0.121
Ta 0.496 0.999 0.376
Nb 0.835 0.335 0.872
Nb 0.827 0.333 0.127
Nb 0.503 0.999 0.867
V 0.889 0.333 0.626
V 0.219 0.667 0.622
V 0.548 0.002 0.621
Sb 0.165 0.667 0.867
Sb 0.161 0.667 0.376
Sb 0.493 0.001 0.121
O 0.825 0.334 0.992
O 0.995 0.501 0.866
O 0.493 0.501 0.866
O 0.818 0.333 0.737
O 0.993 0.489 0.622
O 0.480 0.512 0.621
O 0.819 0.333 0.503
O 0.994 0.501 0.375
O 0.492 0.501 0.375
O 0.825 0.334 0.248
O 0.992 0.500 0.121
O 0.493 0.500 0.121
O 0.159 0.666 0.994
O 0.326 0.834 0.867
O 0.829 0.832 0.868
O 0.148 0.668 0.739
O 0.322 0.824 0.621
O 0.807 0.846 0.621
O 0.147 0.668 0.503
O 0.326 0.833 0.375
O 0.828 0.833 0.375
O 0.159 0.666 0.248
O 0.327 0.834 0.121
O 0.825 0.834 0.121
O 0.491 0.001 0.994
O 0.657 0.165 0.867
O 0.154 0.170 0.866
O 0.486 0.001 0.741
O 0.655 0.157 0.621
O 0.150 0.175 0.622
O 0.485 0.001 0.502
O 0.659 0.167 0.375
O 0.158 0.168 0.375
O 0.492 0.001 0.248
O 0.660 0.167 0.121
O 0.160 0.167 0.121
K has 12 O at 2.68–2.96 Å; Ta has 6 O at 1.89–2.08 Å; Nb has 6 O at 1.87–2.11 Å; V has 4 O at 1.66–1.96 Å; Sb has 6 O at 1.96–1.99 Å.
Volume 12.29 Å³/atom. Energy +0.8 meV/atom.
By those neighbours, the K polyhedra share corners and faces with one another and form a three-dimensional network; the Ta polyhedra share corners with one another and form isolated groups and chains; the Nb polyhedra share corners with one another and form chains; no two V share an anion; no two Sb share an anion. All the bonds between cations and anions together form a three-dimensional network.

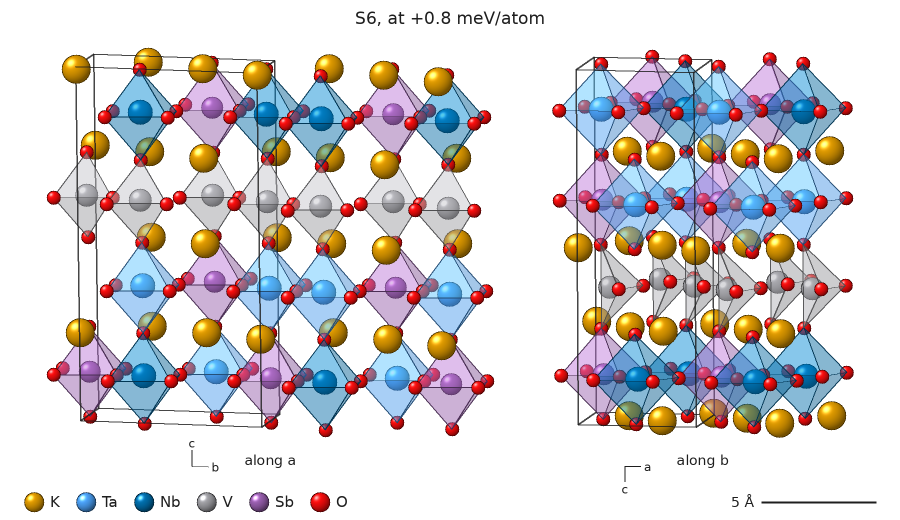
S6, at +0.8 meV/atom, seen along a (left) and along b (right), with its conventional cell outlined. Polyhedra are drawn round Ta, Nb, V and Sb, and the bonds of K are left out.

S7, with 60 atoms in the cell that was calculated:
Cm; a 16.892, b 5.599, c 15.595, α 90.0, β 90.0, γ 90.0
K 2a 0.333 0.500 0.002
K 2a 0.170 0.000 0.253
K 2a 0.336 0.500 0.496
K 2a 0.332 0.500 0.748
K 2a 0.500 0.000 0.002
K 2a 0.337 0.500 0.255
K 2a 0.003 0.500 0.496
K 2a 0.499 0.000 0.748
K 2a 0.166 0.000 0.002
K 2a 0.004 0.500 0.253
K 2a 0.170 0.000 0.497
K 2a 0.166 0.000 0.748
Ta 2a 0.167 0.500 0.622
Ta 2a 0.332 0.000 0.876
Ta 2a 0.499 0.500 0.616
Nb 2a 0.000 0.000 0.124
Nb 2a 0.168 0.500 0.131
Nb 2a 0.499 0.500 0.870
V 2a 0.352 0.000 0.376
V 2a 0.020 0.000 0.371
V 2a 0.184 0.500 0.376
Sb 2a 0.334 0.000 0.130
Sb 2a 0.166 0.500 0.876
Sb 2a 0.333 0.000 0.621
O 2a 0.499 0.500 0.004
O 4b 0.416 0.249 0.131
O 2a 0.328 0.000 0.258
O 4b 0.413 0.234 0.376
O 2a 0.497 0.500 0.494
O 4b 0.249 0.751 0.622
O 2a 0.165 0.500 0.749
O 4b 0.249 0.749 0.876
O 2a 0.165 0.500 0.003
O 4b 0.082 0.248 0.130
O 2a 0.496 0.500 0.261
O 4b 0.081 0.237 0.376
O 2a 0.164 0.500 0.496
O 4b 0.416 0.249 0.622
O 2a 0.333 0.000 0.749
O 4b 0.416 0.251 0.876
O 2a 0.333 0.000 0.003
O 4b 0.250 0.751 0.129
O 2a 0.164 0.500 0.255
O 4b 0.245 0.733 0.376
O 2a 0.328 0.000 0.494
O 4b 0.082 0.249 0.622
O 2a 0.499 0.500 0.749
O 4b 0.082 0.250 0.876
K has 12 O at 2.67–2.96 Å; Ta has 6 O at 1.89–2.08 Å; Nb has 6 O at 1.87–2.13 Å; V has 4 O at 1.66–1.96 Å; Sb has 6 O at 1.97–2.00 Å.
Volume 12.29 Å³/atom. Energy +0.8 meV/atom.
By those neighbours, the K polyhedra share corners and faces with one another and form a three-dimensional network; the Ta polyhedra share corners with one another and form isolated groups and chains; the Nb polyhedra share corners with one another and form chains; no two V share an anion; no two Sb share an anion. All the bonds between cations and anions together form a three-dimensional network.

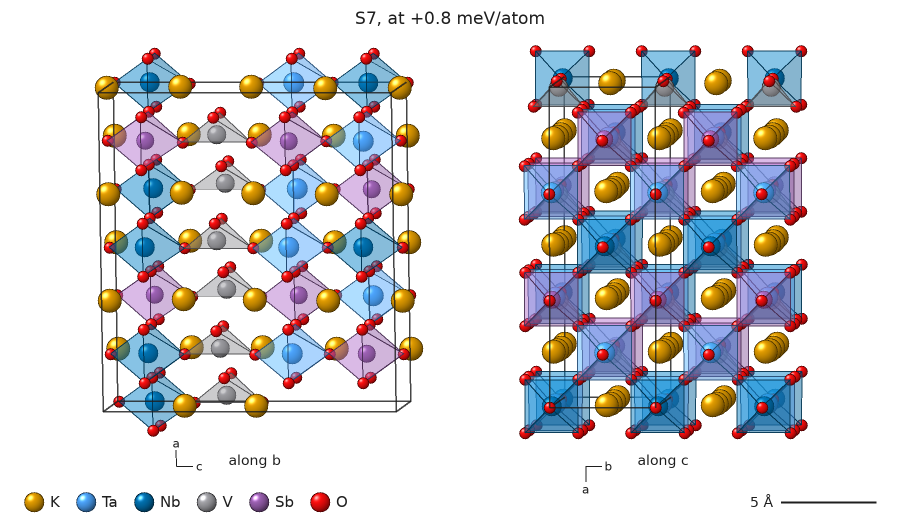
S7, at +0.8 meV/atom, seen along b (left) and along c (right), with its conventional cell outlined. Polyhedra are drawn round Ta, Nb, V and Sb, and the bonds of K are left out.

S8, with 60 atoms in the cell that was calculated:
Cm; a 16.890, b 5.598, c 15.601, α 90.0, β 90.1, γ 90.0
K 2a 0.160 0.500 0.003
K 2a 0.164 0.500 0.254
K 2a 0.498 0.500 0.497
K 2a 0.326 0.000 0.749
K 2a 0.327 0.000 0.003
K 2a 0.332 0.000 0.255
K 2a 0.164 0.500 0.498
K 2a 0.494 0.500 0.748
K 2a 0.493 0.500 0.002
K 2a 0.498 0.500 0.255
K 2a 0.330 0.000 0.497
K 2a 0.160 0.500 0.749
Ta 2a 0.326 0.500 0.877
Ta 2a 0.162 0.000 0.130
Ta 2a 0.494 0.000 0.616
Nb 2a 0.162 0.000 0.621
Nb 2a 0.494 0.000 0.125
Nb 2a 0.494 0.000 0.870
V 2a 0.178 0.000 0.374
V 2a 0.346 0.500 0.377
V 2a 0.014 0.500 0.372
Sb 2a 0.328 0.500 0.131
Sb 2a 0.328 0.500 0.622
Sb 2a 0.160 0.000 0.876
O 2a 0.327 0.500 0.004
O 4b 0.410 0.749 0.132
O 2a 0.322 0.500 0.259
O 4b 0.239 0.233 0.377
O 2a 0.158 0.000 0.498
O 4b 0.244 0.251 0.623
O 2a 0.159 0.000 0.750
O 4b 0.410 0.751 0.877
O 2a 0.493 0.000 0.006
O 4b 0.077 0.749 0.131
O 2a 0.491 0.000 0.262
O 4b 0.407 0.734 0.377
O 2a 0.323 0.500 0.495
O 4b 0.410 0.749 0.623
O 2a 0.327 0.500 0.750
O 4b 0.077 0.750 0.878
O 2a 0.160 0.000 0.003
O 4b 0.244 0.250 0.130
O 2a 0.158 0.000 0.257
O 4b 0.075 0.737 0.377
O 2a 0.491 0.000 0.495
O 4b 0.076 0.748 0.623
O 2a 0.493 0.000 0.750
O 4b 0.243 0.249 0.877
K has 12 O at 2.67–2.96 Å; Ta has 6 O at 1.90–2.09 Å; Nb has 6 O at 1.86–2.13 Å; V has 4 O at 1.66–1.96 Å; Sb has 6 O at 1.97–1.99 Å.
Volume 12.29 Å³/atom. Energy +0.8 meV/atom.
By those neighbours, the K polyhedra share corners and faces with one another and form a three-dimensional network; no two Ta share an anion; the Nb polyhedra share corners with one another and form isolated groups; no two V share an anion; no two Sb share an anion. All the bonds between cations and anions together form a three-dimensional network.

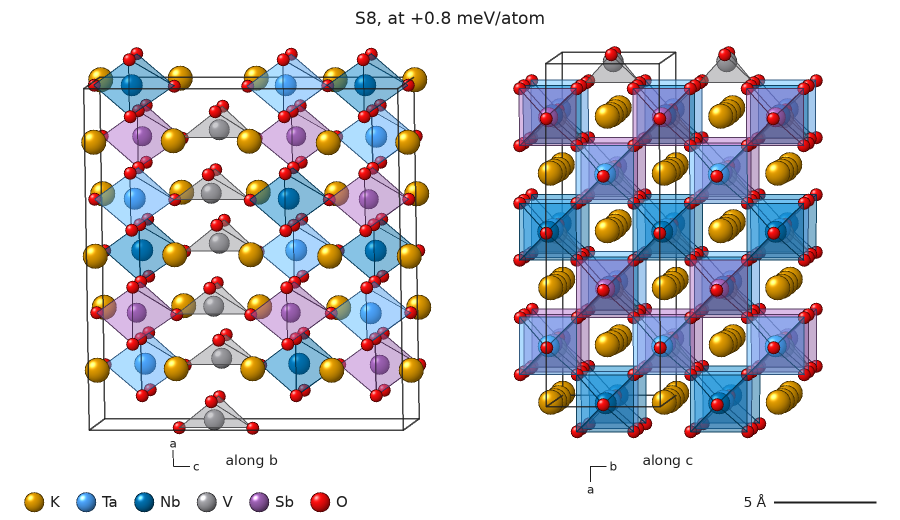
S8, at +0.8 meV/atom, seen along b (left) and along c (right), with its conventional cell outlined. Polyhedra are drawn round Ta, Nb, V and Sb, and the bonds of K are left out.

S9, with 60 atoms in the cell that was calculated:
P1; a 5.638, b 8.867, c 15.540, α 90.0, β 90.0, γ 71.5
K 0.509 0.006 0.995
K 0.161 0.673 0.744
K 0.163 0.673 0.501
K 0.176 0.673 0.249
K 0.839 0.341 0.995
K 0.497 0.007 0.744
K 0.496 0.007 0.501
K 0.507 0.007 0.249
K 0.173 0.673 0.995
K 0.828 0.340 0.744
K 0.829 0.340 0.501
K 0.841 0.340 0.250
Ta 0.676 0.672 0.122
Ta 0.005 0.006 0.377
Ta 0.008 0.007 0.122
Nb 0.336 0.342 0.377
Nb 0.333 0.338 0.868
Nb 0.665 0.675 0.867
V 0.948 0.007 0.623
V 0.284 0.340 0.623
V 0.616 0.672 0.621
Sb 0.003 0.007 0.868
Sb 0.342 0.340 0.123
Sb 0.673 0.674 0.377
O 0.344 0.340 0.995
O 0.175 0.172 0.868
O 0.676 0.173 0.868
O 0.023 0.007 0.740
O 0.350 0.340 0.503
O 0.687 0.164 0.623
O 0.017 0.007 0.505
O 0.509 0.507 0.377
O 0.007 0.507 0.376
O 0.344 0.339 0.250
O 0.508 0.506 0.122
O 0.010 0.506 0.122
O 0.678 0.673 0.995
O 0.513 0.509 0.868
O 0.015 0.504 0.868
O 0.350 0.340 0.741
O 0.512 0.516 0.622
O 0.024 0.496 0.622
O 0.179 0.185 0.622
O 0.841 0.840 0.377
O 0.343 0.840 0.377
O 0.676 0.674 0.250
O 0.843 0.840 0.122
O 0.343 0.840 0.122
O 0.010 0.006 0.994
O 0.843 0.840 0.867
O 0.340 0.841 0.868
O 0.684 0.673 0.740
O 0.844 0.851 0.623
O 0.356 0.828 0.622
O 0.689 0.673 0.504
O 0.176 0.174 0.377
O 0.678 0.172 0.377
O 0.011 0.006 0.249
O 0.176 0.174 0.122
O 0.675 0.174 0.122
K has 12 O at 2.67–2.97 Å; Ta has 6 O at 1.96–2.02 Å; Nb has 6 O at 1.92–2.08 Å; V has 4 O at 1.66–1.90 Å; Sb has 6 O at 1.96–2.00 Å.
Volume 12.28 Å³/atom. Energy +0.8 meV/atom.
By those neighbours, the K polyhedra share corners and faces with one another and form a three-dimensional network; the Ta polyhedra share corners with one another and form chains; the Nb polyhedra share corners with one another and form isolated groups and chains; no two V share an anion; no two Sb share an anion. All the bonds between cations and anions together form a three-dimensional network.

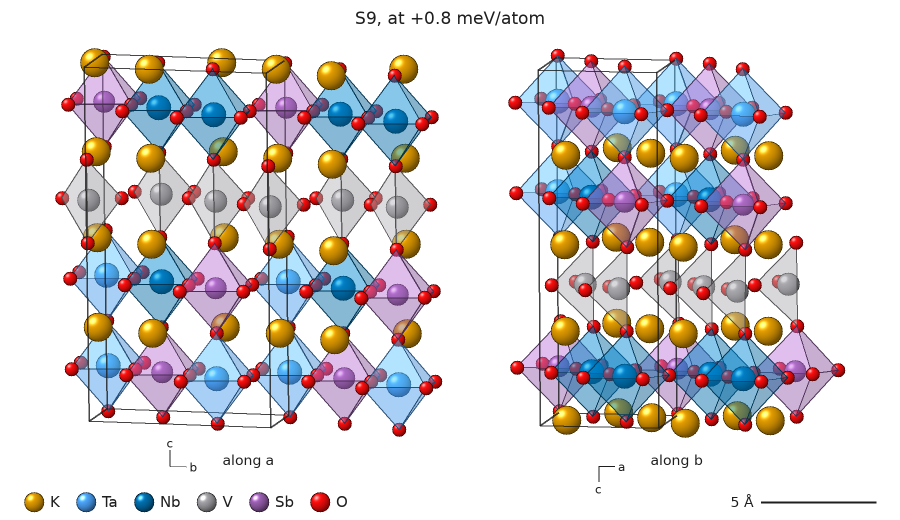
S9, at +0.8 meV/atom, seen along a (left) and along b (right), with its conventional cell outlined. Polyhedra are drawn round Ta, Nb, V and Sb, and the bonds of K are left out.

S10, with 60 atoms in the cell that was calculated:
P1; a 5.638, b 8.866, c 15.541, α 90.0, β 90.0, γ 108.5
K 0.015 0.844 0.001
K 0.671 0.178 0.749
K 0.002 0.845 0.506
K 0.014 0.845 0.255
K 0.349 0.511 0.001
K 0.004 0.844 0.749
K 0.337 0.511 0.506
K 0.350 0.511 0.255
K 0.684 0.179 0.001
K 0.337 0.511 0.749
K 0.668 0.177 0.507
K 0.680 0.177 0.255
Ta 0.513 0.846 0.874
Ta 0.183 0.177 0.128
Ta 0.850 0.512 0.128
Nb 0.174 0.179 0.383
Nb 0.845 0.510 0.872
Nb 0.505 0.842 0.383
V 0.458 0.844 0.628
V 0.791 0.512 0.626
V 0.122 0.177 0.629
Sb 0.517 0.844 0.128
Sb 0.180 0.178 0.873
Sb 0.844 0.511 0.382
O 0.852 0.511 0.001
O 0.185 0.679 0.874
O 0.685 0.676 0.874
O 0.524 0.844 0.747
O 0.198 0.688 0.628
O 0.687 0.668 0.628
O 0.864 0.511 0.510
O 0.857 0.014 0.382
O 0.353 0.009 0.383
O 0.185 0.178 0.255
O 0.849 0.011 0.128
O 0.351 0.011 0.128
O 0.184 0.178 0.000
O 0.515 0.344 0.874
O 0.017 0.344 0.873
O 0.858 0.512 0.746
O 0.531 0.356 0.628
O 0.018 0.333 0.628
O 0.191 0.177 0.511
O 0.181 0.676 0.382
O 0.684 0.678 0.383
O 0.519 0.845 0.255
O 0.185 0.678 0.128
O 0.683 0.678 0.128
O 0.518 0.844 0.001
O 0.851 0.011 0.873
O 0.349 0.012 0.874
O 0.196 0.177 0.746
O 0.861 0.021 0.628
O 0.353 0.000 0.628
O 0.525 0.844 0.509
O 0.517 0.344 0.383
O 0.016 0.345 0.382
O 0.851 0.510 0.256
O 0.517 0.344 0.128
O 0.018 0.344 0.128
K has 12 O at 2.67–2.97 Å; Ta has 6 O at 1.96–2.03 Å; Nb has 6 O at 1.92–2.08 Å; V has 4 O at 1.66–1.90 Å; Sb has 6 O at 1.96–2.00 Å.
Volume 12.28 Å³/atom. Energy +0.9 meV/atom.
By those neighbours, the K polyhedra share corners and faces with one another and form a three-dimensional network; the Ta polyhedra share corners with one another and form isolated groups and chains; the Nb polyhedra share corners with one another and form isolated groups and chains; no two V share an anion; no two Sb share an anion. All the bonds between cations and anions together form a three-dimensional network.

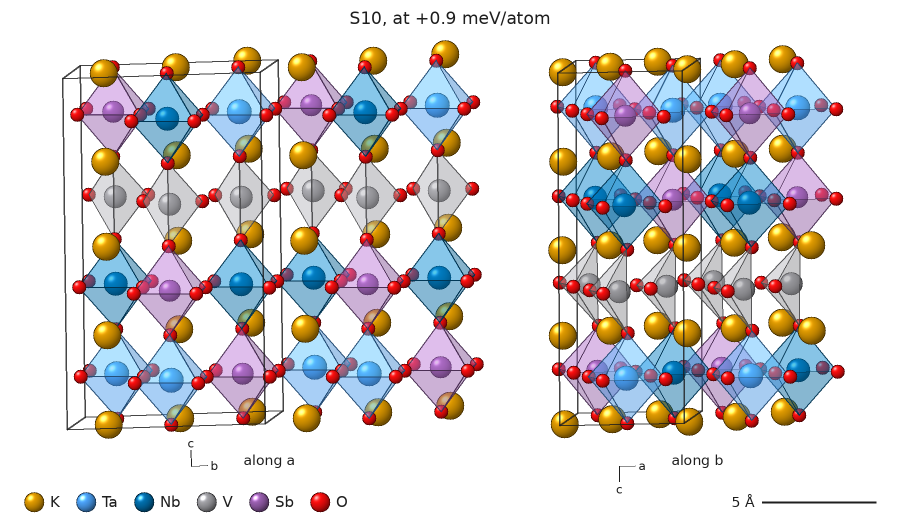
S10, at +0.9 meV/atom, seen along a (left) and along b (right), with its conventional cell outlined. Polyhedra are drawn round Ta, Nb, V and Sb, and the bonds of K are left out.

S11, with 60 atoms in the cell that was calculated:
Cm; a 16.891, b 5.599, c 15.590, α 90.0, β 90.0, γ 90.0
K 2a 0.664 0.000 0.995
K 2a 0.668 0.000 0.744
K 2a 0.502 0.500 0.502
K 2a 0.831 0.500 0.250
K 2a 0.831 0.500 0.996
K 2a 0.835 0.500 0.745
K 2a 0.668 0.000 0.502
K 2a 0.997 0.000 0.250
K 2a 0.997 0.000 0.996
K 2a 0.500 0.500 0.746
K 2a 0.835 0.500 0.502
K 2a 0.664 0.000 0.250
Ta 2a 0.664 0.500 0.118
Ta 2a 0.831 0.000 0.124
Ta 2a 0.998 0.500 0.377
Nb 2a 0.665 0.500 0.373
Nb 2a 0.998 0.500 0.869
Nb 2a 0.665 0.500 0.864
V 2a 0.850 0.000 0.624
V 2a 0.516 0.000 0.623
V 2a 0.684 0.500 0.619
Sb 2a 0.831 0.000 0.869
Sb 2a 0.831 0.000 0.379
Sb 2a 0.997 0.500 0.124
O 2a 0.830 0.000 0.997
O 4b 0.913 0.752 0.870
O 2a 0.827 0.000 0.742
O 4b 0.911 0.766 0.624
O 2a 0.661 0.500 0.507
O 4b 0.748 0.250 0.379
O 2a 0.664 0.500 0.253
O 4b 0.747 0.251 0.125
O 2a 0.998 0.500 0.997
O 4b 0.581 0.751 0.870
O 2a 0.995 0.500 0.744
O 4b 0.577 0.766 0.625
O 2a 0.828 0.000 0.506
O 4b 0.914 0.751 0.378
O 2a 0.830 0.000 0.251
O 4b 0.914 0.749 0.124
O 2a 0.664 0.500 0.997
O 4b 0.747 0.249 0.870
O 2a 0.661 0.500 0.743
O 4b 0.744 0.265 0.624
O 2a 0.995 0.500 0.505
O 4b 0.581 0.751 0.379
O 2a 0.997 0.500 0.251
O 4b 0.581 0.751 0.125
K has 12 O at 2.68–2.95 Å; Ta has 6 O at 1.89–2.09 Å; Nb has 6 O at 1.88–2.09 Å; V has 4 O at 1.67–1.98 Å; Sb has 6 O at 1.97–1.99 Å.
Volume 12.29 Å³/atom. Energy +0.9 meV/atom.
By those neighbours, the K polyhedra share corners and faces with one another and form a three-dimensional network; the Ta polyhedra share corners with one another and form isolated groups and chains; the Nb polyhedra share corners with one another and form isolated groups and chains; no two V share an anion; no two Sb share an anion. All the bonds between cations and anions together form a three-dimensional network.

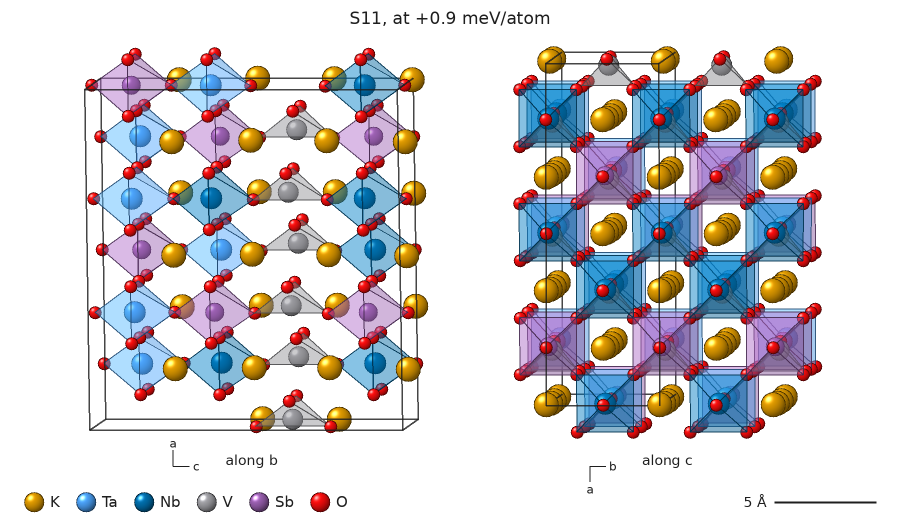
S11, at +0.9 meV/atom, seen along b (left) and along c (right), with its conventional cell outlined. Polyhedra are drawn round Ta, Nb, V and Sb, and the bonds of K are left out.

S12, with 60 atoms in the cell that was calculated:
P1; a 5.636, b 8.863, c 15.568, α 90.0, β 90.0, γ 71.5
K 0.495 0.993 0.996
K 0.838 0.326 0.744
K 0.837 0.327 0.502
K 0.825 0.327 0.250
K 0.162 0.660 0.996
K 0.508 0.993 0.745
K 0.503 0.993 0.502
K 0.493 0.992 0.251
K 0.825 0.327 0.996
K 0.173 0.660 0.744
K 0.172 0.658 0.501
K 0.160 0.659 0.250
Ta 0.325 0.328 0.122
Ta 0.995 0.994 0.381
Ta 0.993 0.992 0.127
Nb 0.002 0.994 0.872
Nb 0.664 0.659 0.377
Nb 0.670 0.658 0.868
V 0.054 0.992 0.626
V 0.714 0.661 0.623
V 0.385 0.326 0.622
Sb 0.659 0.660 0.123
Sb 0.328 0.326 0.377
Sb 0.331 0.326 0.868
O 0.657 0.660 0.995
O 0.823 0.824 0.868
O 0.319 0.829 0.868
O 0.983 0.992 0.739
O 0.651 0.660 0.502
O 0.316 0.834 0.622
O 0.984 0.992 0.504
O 0.491 0.492 0.376
O 0.994 0.492 0.376
O 0.657 0.660 0.249
O 0.492 0.493 0.122
O 0.991 0.493 0.122
O 0.325 0.325 0.995
O 0.491 0.493 0.868
O 0.995 0.492 0.869
O 0.651 0.660 0.742
O 0.488 0.483 0.622
O 0.973 0.505 0.622
O 0.820 0.816 0.622
O 0.159 0.160 0.377
O 0.657 0.160 0.377
O 0.324 0.325 0.249
O 0.158 0.159 0.122
O 0.659 0.159 0.122
O 0.991 0.993 0.994
O 0.160 0.161 0.868
O 0.659 0.160 0.867
O 0.313 0.327 0.740
O 0.158 0.148 0.623
O 0.646 0.171 0.622
O 0.313 0.327 0.505
O 0.824 0.825 0.376
O 0.322 0.828 0.376
O 0.990 0.993 0.250
O 0.825 0.826 0.122
O 0.326 0.826 0.122
K has 12 O at 2.68–2.96 Å; Ta has 6 O at 1.91–2.07 Å; Nb has 6 O at 1.90–2.08 Å; V has 4 O at 1.66–1.94 Å; Sb has 6 O at 1.96–2.00 Å.
Volume 12.29 Å³/atom. Energy +0.9 meV/atom.
By those neighbours, the K polyhedra share corners and faces with one another and form a three-dimensional network; the Ta polyhedra share corners with one another and form chains; the Nb polyhedra share corners with one another and form isolated groups and chains; no two V share an anion; no two Sb share an anion. All the bonds between cations and anions together form a three-dimensional network.

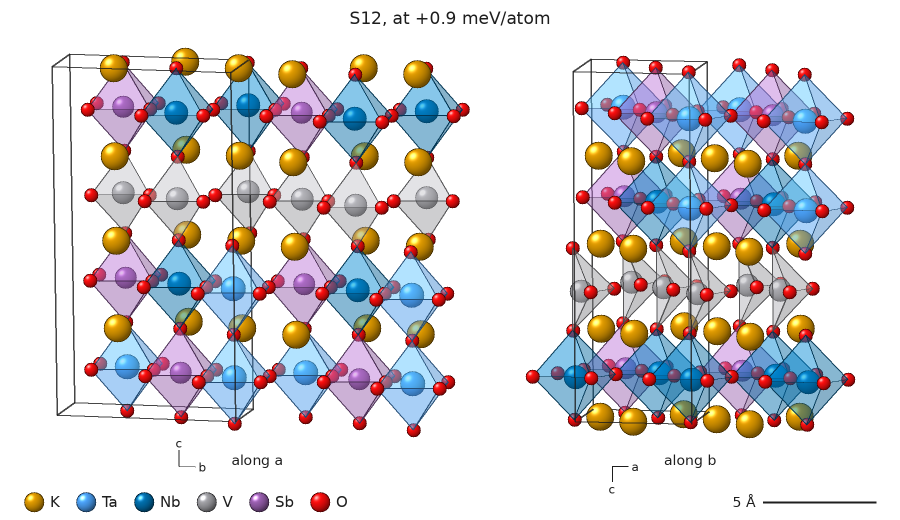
S12, at +0.9 meV/atom, seen along a (left) and along b (right), with its conventional cell outlined. Polyhedra are drawn round Ta, Nb, V and Sb, and the bonds of K are left out.

S13, with 60 atoms in the cell that was calculated:
Cm; a 16.905, b 5.603, c 15.549, α 90.0, β 90.0, γ 90.0
K 2a 0.332 0.000 0.003
K 2a 0.336 0.000 0.255
K 2a 0.003 0.000 0.498
K 2a 0.333 0.000 0.749
K 2a 0.499 0.500 0.003
K 2a 0.003 0.000 0.255
K 2a 0.169 0.500 0.498
K 2a 0.499 0.500 0.749
K 2a 0.165 0.500 0.004
K 2a 0.169 0.500 0.254
K 2a 0.336 0.000 0.498
K 2a 0.165 0.500 0.749
Ta 2a 0.331 0.500 0.876
Ta 2a 0.333 0.500 0.132
Ta 2a 0.499 0.000 0.877
Nb 2a 0.168 0.000 0.621
Nb 2a 0.166 0.000 0.129
Nb 2a 0.000 0.500 0.622
V 2a 0.019 0.500 0.376
V 2a 0.184 0.000 0.374
V 2a 0.351 0.500 0.378
Sb 2a 0.499 0.000 0.131
Sb 2a 0.165 0.000 0.876
Sb 2a 0.333 0.500 0.622
O 2a 0.498 0.000 0.005
O 4b 0.082 0.749 0.131
O 2a 0.494 0.000 0.258
O 4b 0.080 0.735 0.377
O 2a 0.163 0.000 0.497
O 4b 0.249 0.251 0.623
O 2a 0.164 0.000 0.749
O 4b 0.248 0.249 0.877
O 2a 0.165 0.000 0.003
O 4b 0.248 0.248 0.131
O 2a 0.163 0.000 0.258
O 4b 0.245 0.234 0.377
O 2a 0.327 0.500 0.495
O 4b 0.415 0.749 0.622
O 2a 0.332 0.500 0.749
O 4b 0.415 0.750 0.877
O 2a 0.331 0.500 0.004
O 4b 0.415 0.750 0.131
O 2a 0.329 0.500 0.258
O 4b 0.412 0.734 0.377
O 2a 0.496 0.000 0.493
O 4b 0.081 0.748 0.622
O 2a 0.498 0.000 0.750
O 4b 0.082 0.751 0.877
K has 12 O at 2.67–2.97 Å; Ta has 6 O at 1.97–2.01 Å; Nb has 6 O at 1.93–2.04 Å; V has 4 O at 1.67–1.94 Å; Sb has 6 O at 1.96–1.99 Å.
Volume 12.27 Å³/atom. Energy +1.0 meV/atom.
By those neighbours, the K polyhedra share corners and faces with one another and form a three-dimensional network; the Ta polyhedra share corners with one another and form chains; the Nb polyhedra share corners with one another and form isolated groups and chains; no two V share an anion; no two Sb share an anion. All the bonds between cations and anions together form a three-dimensional network.

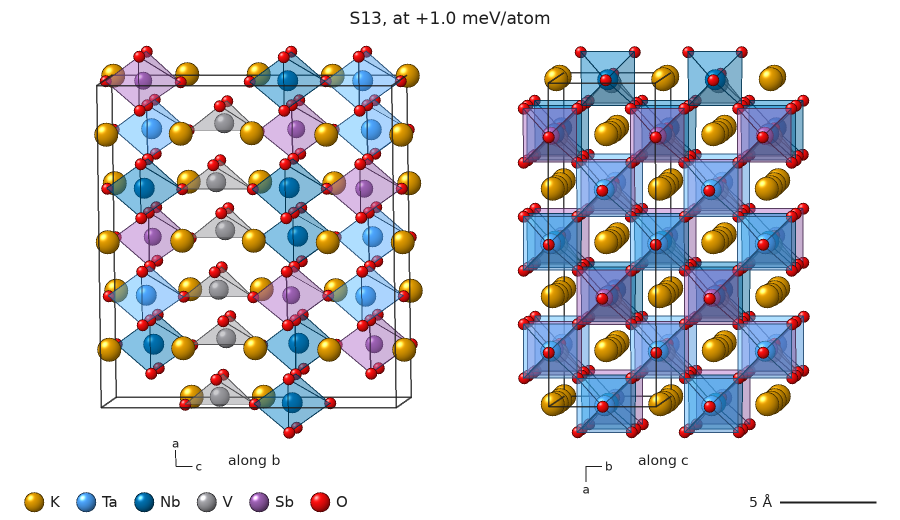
S13, at +1.0 meV/atom, seen along b (left) and along c (right), with its conventional cell outlined. Polyhedra are drawn round Ta, Nb, V and Sb, and the bonds of K are left out.

S14, with 60 atoms in the cell that was calculated:
Cm; a 16.905, b 5.603, c 15.550, α 90.0, β 90.0, γ 90.0
K 2a 0.497 0.500 0.996
K 2a 0.001 0.000 0.745
K 2a 0.001 0.000 0.502
K 2a 0.330 0.000 0.251
K 2a 0.165 0.500 0.997
K 2a 0.169 0.500 0.745
K 2a 0.168 0.500 0.502
K 2a 0.498 0.500 0.251
K 2a 0.331 0.000 0.996
K 2a 0.335 0.000 0.745
K 2a 0.335 0.000 0.503
K 2a 0.164 0.500 0.251
Ta 2a 0.163 0.000 0.124
Ta 2a 0.331 0.500 0.125
Ta 2a 0.498 0.000 0.376
Nb 2a 0.165 0.000 0.380
Nb 2a 0.332 0.500 0.870
Nb 2a 0.000 0.500 0.868
V 2a 0.183 0.000 0.626
V 2a 0.351 0.500 0.624
V 2a 0.016 0.500 0.622
Sb 2a 0.165 0.000 0.870
Sb 2a 0.331 0.500 0.379
Sb 2a 0.497 0.000 0.123
O 2a 0.164 0.000 0.996
O 4b 0.247 0.751 0.868
O 2a 0.159 0.000 0.742
O 4b 0.244 0.767 0.624
O 2a 0.161 0.000 0.505
O 4b 0.247 0.750 0.378
O 2a 0.164 0.000 0.250
O 4b 0.247 0.750 0.124
O 2a 0.330 0.500 0.997
O 4b 0.413 0.253 0.869
O 2a 0.328 0.500 0.740
O 4b 0.412 0.265 0.623
O 2a 0.326 0.500 0.506
O 4b 0.414 0.251 0.378
O 2a 0.330 0.500 0.252
O 4b 0.414 0.249 0.124
O 2a 0.496 0.000 0.996
O 4b 0.081 0.249 0.870
O 2a 0.495 0.000 0.744
O 4b 0.077 0.266 0.624
O 2a 0.495 0.000 0.505
O 4b 0.080 0.251 0.378
O 2a 0.497 0.000 0.250
O 4b 0.080 0.251 0.123
K has 12 O at 2.67–2.98 Å; Ta has 6 O at 1.96–2.00 Å; Nb has 6 O at 1.93–2.04 Å; V has 4 O at 1.66–1.94 Å; Sb has 6 O at 1.96–1.99 Å.
Volume 12.27 Å³/atom. Energy +1.0 meV/atom.
By those neighbours, the K polyhedra share corners and faces with one another and form a three-dimensional network; the Ta polyhedra share corners with one another and form isolated groups and chains; the Nb polyhedra share corners with one another and form isolated groups and chains; no two V share an anion; no two Sb share an anion. All the bonds between cations and anions together form a three-dimensional network.

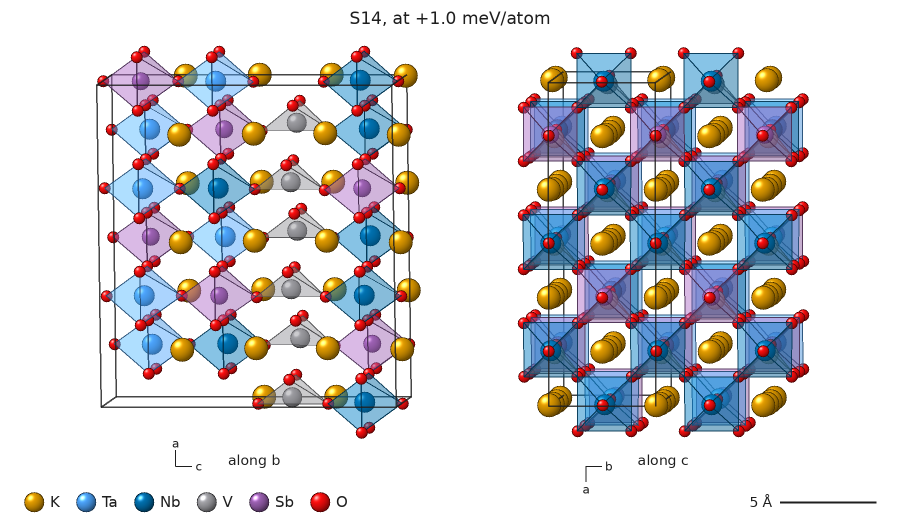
S14, at +1.0 meV/atom, seen along b (left) and along c (right), with its conventional cell outlined. Polyhedra are drawn round Ta, Nb, V and Sb, and the bonds of K are left out.

S15, with 60 atoms in the cell that was calculated:
P1; a 5.637, b 8.864, c 15.550, α 90.0, β 90.0, γ 71.5
K 0.491 0.004 0.005
K 0.170 0.671 0.257
K 0.170 0.672 0.500
K 0.157 0.671 0.752
K 0.826 0.339 0.005
K 0.503 0.005 0.257
K 0.503 0.005 0.499
K 0.492 0.003 0.752
K 0.160 0.670 0.005
K 0.838 0.337 0.257
K 0.837 0.337 0.499
K 0.824 0.338 0.751
Ta 0.326 0.339 0.624
Ta 0.994 0.004 0.624
Ta 0.991 0.005 0.879
Nb 0.335 0.335 0.133
Nb 0.659 0.669 0.880
Nb 0.666 0.672 0.136
V 0.052 0.005 0.378
V 0.382 0.338 0.379
V 0.716 0.670 0.381
Sb 0.996 0.004 0.133
Sb 0.324 0.337 0.878
Sb 0.659 0.671 0.625
O 0.322 0.338 0.005
O 0.659 0.170 0.132
O 0.156 0.171 0.133
O 0.977 0.004 0.260
O 0.642 0.183 0.378
O 0.156 0.161 0.377
O 0.983 0.005 0.495
O 0.990 0.505 0.623
O 0.492 0.505 0.624
O 0.323 0.337 0.751
O 0.992 0.504 0.878
O 0.489 0.504 0.878
O 0.983 0.507 0.132
O 0.650 0.671 0.259
O 0.487 0.503 0.132
O 0.315 0.339 0.258
O 0.976 0.514 0.378
O 0.486 0.495 0.378
O 0.316 0.338 0.496
O 0.325 0.838 0.623
O 0.824 0.837 0.622
O 0.656 0.672 0.750
O 0.321 0.839 0.878
O 0.823 0.838 0.878
O 0.989 0.005 0.006
O 0.655 0.672 0.003
O 0.824 0.839 0.132
O 0.323 0.838 0.132
O 0.312 0.848 0.378
O 0.820 0.826 0.378
O 0.645 0.670 0.497
O 0.657 0.172 0.623
O 0.157 0.170 0.623
O 0.989 0.005 0.750
O 0.656 0.172 0.878
O 0.157 0.172 0.878
K has 12 O at 2.67–2.97 Å; Ta has 6 O at 1.97–2.01 Å; Nb has 6 O at 1.92–2.08 Å; V has 4 O at 1.66–1.92 Å; Sb has 6 O at 1.95–2.00 Å.
Volume 12.28 Å³/atom. Energy +1.0 meV/atom.
By those neighbours, the K polyhedra share corners and faces with one another and form a three-dimensional network; the Ta polyhedra share corners with one another and form chains; the Nb polyhedra share corners with one another and form chains; no two V share an anion; no two Sb share an anion. All the bonds between cations and anions together form a three-dimensional network.

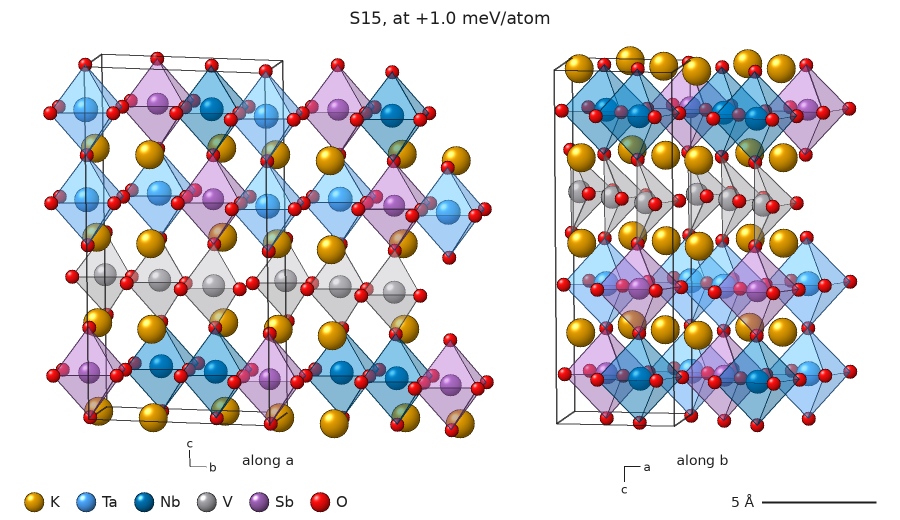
S15, at +1.0 meV/atom, seen along a (left) and along b (right), with its conventional cell outlined. Polyhedra are drawn round Ta, Nb, V and Sb, and the bonds of K are left out.

S16, with 60 atoms in the cell that was calculated:
Cm; a 16.904, b 5.603, c 15.552, α 90.0, β 90.0, γ 90.0
K 2a 0.499 0.000 0.003
K 2a 0.337 0.500 0.255
K 2a 0.336 0.500 0.497
K 2a 0.333 0.500 0.749
K 2a 0.166 0.000 0.003
K 2a 0.004 0.500 0.255
K 2a 0.004 0.500 0.497
K 2a 0.500 0.000 0.749
K 2a 0.333 0.500 0.003
K 2a 0.170 0.000 0.254
K 2a 0.170 0.000 0.497
K 2a 0.166 0.000 0.749
Ta 2a 0.332 0.000 0.876
Ta 2a 0.000 0.000 0.621
Ta 2a 0.500 0.500 0.876
Nb 2a 0.168 0.500 0.620
Nb 2a 0.167 0.500 0.128
Nb 2a 0.335 0.000 0.132
V 2a 0.020 0.000 0.376
V 2a 0.185 0.500 0.373
V 2a 0.352 0.000 0.378
Sb 2a 0.000 0.000 0.131
Sb 2a 0.166 0.500 0.875
Sb 2a 0.334 0.000 0.622
O 2a 0.166 0.500 0.003
O 4b 0.082 0.249 0.131
O 2a 0.495 0.500 0.258
O 4b 0.080 0.235 0.376
O 2a 0.496 0.500 0.493
O 4b 0.250 0.751 0.622
O 2a 0.165 0.500 0.748
O 4b 0.249 0.749 0.876
O 2a 0.332 0.000 0.003
O 4b 0.249 0.748 0.130
O 2a 0.163 0.500 0.258
O 4b 0.246 0.734 0.376
O 2a 0.164 0.500 0.496
O 4b 0.416 0.249 0.621
O 2a 0.333 0.000 0.749
O 4b 0.416 0.250 0.876
O 2a 0.499 0.500 0.004
O 4b 0.416 0.251 0.130
O 2a 0.330 0.000 0.257
O 4b 0.413 0.233 0.376
O 2a 0.328 0.000 0.494
O 4b 0.082 0.248 0.622
O 2a 0.499 0.500 0.749
O 4b 0.083 0.251 0.876
K has 12 O at 2.68–2.97 Å; Ta has 6 O at 1.96–2.00 Å; Nb has 6 O at 1.93–2.03 Å; V has 4 O at 1.66–1.94 Å; Sb has 6 O at 1.96–2.00 Å.
Volume 12.28 Å³/atom. Energy +1.0 meV/atom.
By those neighbours, the K polyhedra share corners and faces with one another and form a three-dimensional network; the Ta polyhedra share corners with one another and form chains; the Nb polyhedra share corners with one another and form isolated groups and chains; no two V share an anion; no two Sb share an anion. All the bonds between cations and anions together form a three-dimensional network.

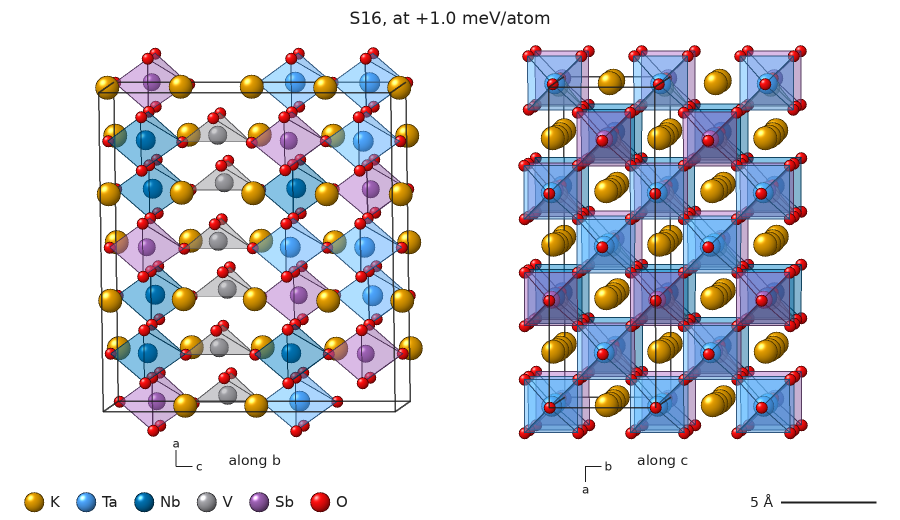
S16, at +1.0 meV/atom, seen along b (left) and along c (right), with its conventional cell outlined. Polyhedra are drawn round Ta, Nb, V and Sb, and the bonds of K are left out.

S723, with 40 atoms in the cell that was calculated:
P1; a 5.592, b 5.610, c 17.032, α 90.2, β 92.0, γ 90.2
K 0.984 0.985 0.882
K 0.007 0.993 0.116
K 0.023 0.989 0.348
K 0.005 0.919 0.626
K 0.080 0.474 0.497
K 0.481 0.488 0.883
K 0.509 0.495 0.116
K 0.544 0.502 0.352
Ta 0.474 0.967 0.767
Ta 0.495 0.992 0.999
Nb 0.023 0.493 0.238
Nb 0.968 0.464 0.770
V 0.595 0.340 0.607
V 0.526 0.992 0.458
Sb 0.996 0.493 0.001
Sb 0.520 0.996 0.230
O 0.247 0.744 0.999
O 0.273 0.750 0.234
O 0.250 0.935 0.485
O 0.217 0.749 0.756
O 0.994 0.505 0.883
O 0.004 0.494 0.114
O 0.040 0.488 0.344
O 0.871 0.436 0.645
O 0.744 0.743 0.996
O 0.766 0.749 0.236
O 0.713 0.778 0.484
O 0.726 0.750 0.762
O 0.745 0.242 0.995
O 0.766 0.243 0.233
O 0.625 0.270 0.502
O 0.720 0.249 0.779
O 0.474 0.984 0.880
O 0.511 0.995 0.114
O 0.525 0.015 0.353
O 0.506 0.077 0.651
O 0.246 0.242 0.997
O 0.273 0.242 0.231
O 0.391 0.541 0.614
O 0.213 0.245 0.763
K has 6 to 12 O at 2.60–3.15 Å (uncounted ones from 3.16); Ta has 6 O at 1.87–2.14 Å; Nb has 6 O at 1.81–2.19 Å; V has 4 O at 1.61–1.84 Å; Sb has 6 O at 1.93–2.10 Å.
Volume 13.35 Å³/atom. Energy +13.9 meV/atom.
By those neighbours, the K polyhedra share corners, edges and faces with one another and form a three-dimensional network; the Ta polyhedra share corners with one another and form isolated groups; no two Nb share an anion; the V polyhedra share corners with one another and form isolated groups; no two Sb share an anion. All the bonds between cations and anions together form a three-dimensional network.

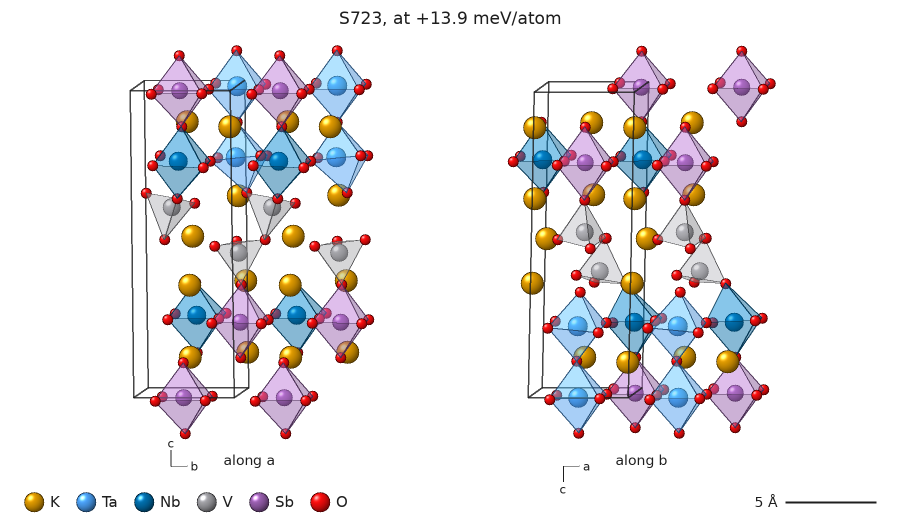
S723, at +13.9 meV/atom, seen along a (left) and along b (right), with its conventional cell outlined. Polyhedra are drawn round Ta, Nb, V and Sb, and the bonds of K are left out.

S1607, with 40 atoms in the cell that was calculated:
Cm; a 11.629, b 5.785, c 15.325, α 90.0, β 90.1, γ 90.0
K 2a 0.330 0.500 0.873
K 2a 0.327 0.500 0.129
K 2a 0.318 0.500 0.383
K 2a 0.321 0.500 0.617
K 2a 0.079 0.000 0.872
K 2a 0.078 0.000 0.126
K 2a 0.072 0.000 0.376
K 2a 0.073 0.000 0.625
Ta 2a 0.080 0.500 0.254
Ta 2a 0.089 0.500 0.998
Nb 2a 0.316 0.000 0.256
Nb 2a 0.319 0.000 0.745
V 2a 0.292 0.000 0.501
V 2a 0.044 0.500 0.500
Sb 2a 0.323 0.000 0.001
Sb 2a 0.084 0.500 0.744
O 4b 0.202 0.753 0.001
O 4b 0.203 0.750 0.257
O 4b 0.204 0.773 0.500
O 4b 0.205 0.745 0.745
O 2a 0.312 0.000 0.874
O 2a 0.313 0.000 0.128
O 2a 0.321 0.000 0.380
O 2a 0.319 0.000 0.621
O 4b 0.453 0.222 0.000
O 4b 0.454 0.223 0.255
O 4b 0.452 0.224 0.501
O 4b 0.456 0.223 0.746
O 2a 0.095 0.500 0.872
O 2a 0.094 0.500 0.128
O 2a 0.089 0.500 0.387
O 2a 0.095 0.500 0.615
K has 11 O at 2.63–2.99 Å; Ta has 6 O at 1.93–2.05 Å; Nb has 6 O at 1.90–2.06 Å; V has 4 O at 1.66–1.88 Å; Sb has 6 O at 1.95–2.00 Å.
Volume 12.89 Å³/atom. Energy +29.0 meV/atom.
By those neighbours, the K polyhedra share corners, edges and faces with one another and form a three-dimensional network; the Ta polyhedra share corners with one another and form isolated groups; no two Nb share an anion; no two V share an anion; no two Sb share an anion. All the bonds between cations and anions together form a three-dimensional network.

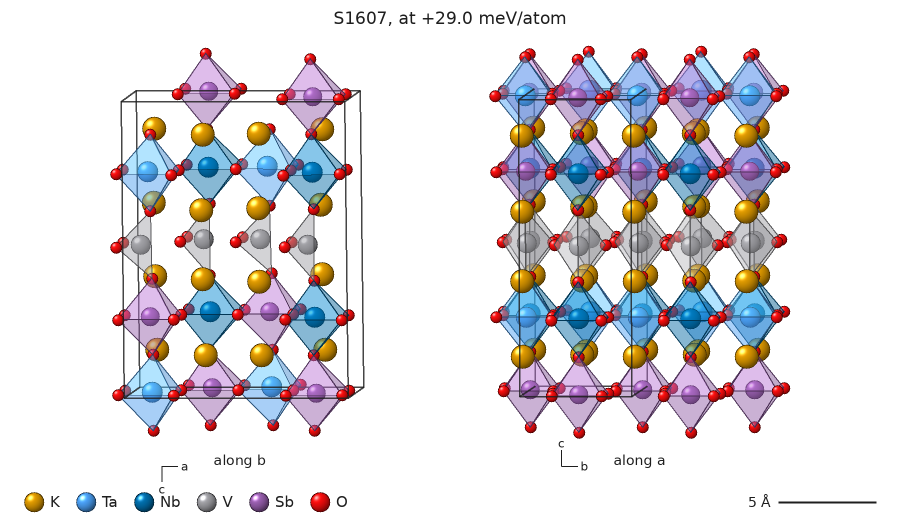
S1607, at +29.0 meV/atom, seen along b (left) and along a (right), with its conventional cell outlined. Polyhedra are drawn round Ta, Nb, V and Sb, and the bonds of K are left out.

S1735, with 20 atoms in the cell that was calculated:
P1; a 5.318, b 7.303, c 7.484, α 88.7, β 86.2, γ 89.7
K 0.947 0.601 0.398
K 0.956 0.097 0.806
K 0.457 0.855 0.093
K 0.439 0.363 0.096
Ta 0.459 0.350 0.603
Nb 0.957 0.101 0.363
V 0.954 0.600 0.836
Sb 0.452 0.845 0.603
O 0.186 0.423 0.793
O 0.686 0.918 0.399
O 0.687 0.286 0.399
O 0.438 0.601 0.498
O 0.048 0.103 0.130
O 0.208 0.773 0.806
O 0.736 0.775 0.749
O 0.174 0.281 0.456
O 0.886 0.595 0.053
O 0.713 0.425 0.756
O 0.172 0.913 0.459
O 0.466 0.094 0.705
K has 6 to 9 O at 2.51–3.13 Å (uncounted ones from 3.07); Ta has 6 O at 1.92–2.04 Å; Nb has 5 O at 1.78–1.98 Å, not counting any longer bonds; V has 5 O at 1.64–1.94 Å, not counting any longer bonds; Sb has 6 O at 1.96–1.99 Å.
Volume 14.50 Å³/atom. Energy +36.9 meV/atom.
By those neighbours, the K polyhedra share corners and edges with one another and form a three-dimensional network; no two Ta share an anion; no two Nb share an anion; no two V share an anion; no two Sb share an anion. All the bonds between cations and anions together form a three-dimensional network.

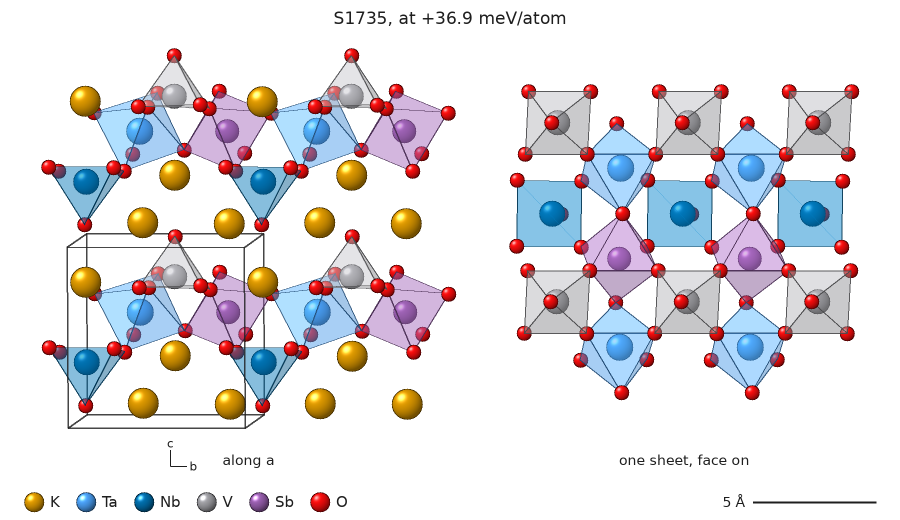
S1735, at +36.9 meV/atom, seen along a (left) and as one sheet, face on (right), with its conventional cell outlined. Polyhedra are drawn round Ta, Nb, V and Sb, and the bonds of K are left out.

The lowest state's formation energy from the elements is -2.441 eV per atom. It lies at +30.7 meV/atom against the lowest mixture of the competing phases that were tried. At 0 K in this potential, K4TaNbVSbO12 is unstable against decomposition into KVO3, KNbO3, KSbO3 and KTaO3. In this potential, at 100, 200, 300, 450, 600, 750 and 900 K K4TaNbVSbO12 is unstable, and would split into KNbO3, KSbO3, KTaO3 and KVO3.
